# Charges and bonding: TiBe2Se3O10, polymorph S1

The nominal charges in TiBe2Se3O10 are Ti +4, Be +2, Se +4 and O -2.

It is one ordered structure, in space group P1.

Bader's analysis divides space at the surfaces across which the electron density has no gradient, so that each nucleus has a basin. The basins were found in the density of all electrons, rebuilt from the projector-augmented waves, with the weights of Yu and Trinkle in critic2. The smooth valence density was then added up in them, since a grid can't resolve the cusps at the nuclei.

The cell has 16 atoms, and these vectors in Å, which fix the axes x, y and z and all fractional coordinates: a₁ = (4.5127, -0.0027, -0.0139); a₂ = (2.0658, 6.7133, -0.0053); a₃ = (1.5776, 2.8432, 6.9926). The density is that of r²SCAN+rVV10 in VASP at 600 eV, on a 6×4×4 mesh of k-points, and is tabulated on a grid of 72×108×120 points.

```
       N       E                     dE             d eps       ncg     rms          rms(c)
DAV:   1    -0.153023958827E+03   -0.15302E+03   -0.31993E+00 10382   0.267E+01    0.325E+00
DAV:   2    -0.152804727775E+03    0.21923E+00   -0.82164E-01 11678   0.185E+01    0.212E+00
DAV:   3    -0.152738317672E+03    0.66410E-01   -0.13468E-01 11382   0.764E+00    0.545E-01
DAV:   4    -0.152737163885E+03    0.11538E-02   -0.32305E-02 11926   0.182E+00    0.222E-01
DAV:   5    -0.152736921147E+03    0.24274E-03   -0.30732E-03 10662   0.696E-01    0.115E-01
DAV:   6    -0.152736907001E+03    0.14145E-04   -0.10882E-03 11892   0.378E-01    0.318E-02
DAV:   7    -0.152736921298E+03   -0.14296E-04   -0.12776E-04 10718   0.114E-01    0.171E-02
DAV:   8    -0.152736933688E+03   -0.12390E-04   -0.32548E-05  9192   0.534E-02    0.777E-03
DAV:   9    -0.152736936011E+03   -0.23228E-05   -0.30290E-06  4856   0.350E-02
   1 F= -.15273694E+03 E0= -.15273694E+03  d E =-.133061E-49
```

This is critic2's table, with the atoms in order of atomic number. Volumes are in bohr³, each of 0.14818 Å³. The last column has the valence electrons in each basin, and the columns cp, ncp and mult, which label the sites, aren't used. Nor are Pop and Lap, the sums of the whole density and its Laplacian, which the cusps spoil.

```
* Integrated atomic properties
# Integrable properties 1 to 4
# Id   cp   ncp   Name  Z   mult     Volume            Pop             Lap          electrons
  1    1    1      Be   4   --   9.48424126E+00  2.24387751E+00  4.00094649E-02  2.62176163E-01
  2    2    2      Be   4   --   9.83074284E+00  2.24187911E+00  1.00600301E-01  2.57763859E-01
  3    3    3      O    8   --   1.05242849E+02  9.11053226E+00  5.44635005E-01  7.12956205E+00
  4    4    4      O    8   --   9.21969567E+01  9.24026277E+00  1.58449238E-03  7.24989160E+00
  5    5    5      O    8   --   8.62837610E+01  9.24538821E+00 -5.03030988E-01  7.24141244E+00
  6    6    6      O    8   --   1.12409441E+02  9.22286959E+00 -8.74337909E-02  7.21613792E+00
  7    7    7      O    8   --   9.57227822E+01  9.31329334E+00 -1.05648863E-01  7.33191947E+00
  8    8    8      O    8   --   9.94959700E+01  9.15516524E+00  1.37183084E-01  7.10844693E+00
  9    9    9      O    8   --   1.20259512E+02  9.29239229E+00 -1.83422365E-01  7.24934162E+00
  10   10   10     O    8   --   1.07756377E+02  9.19644752E+00  2.32886892E-01  7.17116770E+00
  11   11   11     O    8   --   9.37311165E+01  9.23661021E+00  5.01917555E-02  7.23603175E+00
  12   12   12     O    8   --   1.18237176E+02  9.05745551E+00  1.64919176E-03  7.06966788E+00
  13   13   13     Ti   22  --   5.01141812E+01  1.92725969E+01 -2.42047674E-01  9.70423231E+00
  14   14   14     Se   34  --   1.19513731E+02  3.08538387E+01  3.26653648E-02  3.93161883E+00
  15   15   15     Se   34  --   9.52306534E+01  3.13126634E+01 -1.05474922E-01  3.91601769E+00
  16   16   16     Se   34  --   1.15255140E+02  3.09163841E+01  8.56530525E-02  3.92461283E+00
------------------------------------------------------------------------------------------------
  Sum                            1.43076463E+03  2.08911657E+02 -4.68916572E-13  9.40000010E+01
```

critic2 took 2.6 s, reading the grids included, with 16 threads (AMD EPYC).

The basins hold 94.000 of the cell's 94 valence electrons, and fill 212.02 of its 212.02 Å³. An atom's charge is the valence count that the calculation gives it, less the electrons N in its basin. Its radius is that of a sphere of the basin's volume.

| Site | Atoms | Fractional position | Valence | N | Charge (e) | Volume (Å³) | Radius (Å) |
| --- | --- | --- | --- | --- | --- | --- | --- |
| Ti | 1 | 0.651 0.275 0.898 | 12 | 9.704 | +2.296 | 7.43 | 1.21 |
| Be1 | 1 | 0.825 0.708 0.619 | 2 | 0.262 | +1.738 | 1.41 | 0.69 |
| Be2 | 1 | 0.782 0.145 0.584 | 2 | 0.258 | +1.742 | 1.46 | 0.70 |
| Se1 | 1 | 0.438 0.591 0.449 | 6 | 3.932 | +2.068 | 17.71 | 1.62 |
| Se2 | 1 | 0.144 0.131 0.225 | 6 | 3.916 | +2.084 | 14.11 | 1.50 |
| Se3 | 1 | 0.335 0.897 0.838 | 6 | 3.925 | +2.075 | 17.08 | 1.60 |
| O1 | 1 | 0.481 0.987 0.963 | 6 | 7.130 | -1.130 | 15.60 | 1.55 |
| O2 | 1 | 0.022 0.108 0.740 | 6 | 7.250 | -1.250 | 13.66 | 1.48 |
| O3 | 1 | 0.513 0.335 0.637 | 6 | 7.241 | -1.241 | 12.79 | 1.45 |
| O4 | 1 | 0.752 0.679 0.435 | 6 | 7.216 | -1.216 | 16.66 | 1.58 |
| O5 | 1 | 0.618 0.942 0.638 | 6 | 7.332 | -1.332 | 14.18 | 1.50 |
| O6 | 1 | 0.874 0.101 0.115 | 6 | 7.108 | -1.108 | 14.74 | 1.52 |
| O7 | 1 | 0.901 0.253 0.366 | 6 | 7.249 | -1.249 | 17.82 | 1.62 |
| O8 | 1 | 0.749 0.517 0.811 | 6 | 7.171 | -1.171 | 15.97 | 1.56 |
| O9 | 1 | 0.181 0.726 0.578 | 6 | 7.236 | -1.236 | 13.89 | 1.49 |
| O10 | 1 | 0.270 0.347 0.050 | 6 | 7.070 | -1.070 | 17.52 | 1.61 |

For an error bar the charges were found again in r²SCAN with lighter settings: 500 eV, a 2×2×2 mesh, a grid of 54×90×96 points and no rVV10.

```
* Integrated atomic properties
# Integrable properties 1 to 4
# Id   cp   ncp   Name  Z   mult     Volume            Pop             Lap          electrons
  1    1    1      Be   4   --   9.64157358E+00  2.24426680E+00  2.59616148E-01  2.66044176E-01
  2    2    2      Be   4   --   1.00341540E+01  2.25340002E+00 -2.47472435E-01  2.62240597E-01
  3    3    3      O    8   --   1.05786107E+02  9.14281767E+00 -3.20205253E+00  7.12968175E+00
  4    4    4      O    8   --   9.16214175E+01  9.36700845E+00 -3.45372838E-01  7.24600481E+00
  5    5    5      O    8   --   8.65471863E+01  9.29299027E+00 -4.03451258E+00  7.24245809E+00
  6    6    6      O    8   --   1.11939305E+02  9.18972713E+00  6.13599440E-01  7.21158705E+00
  7    7    7      O    8   --   9.56296745E+01  9.30832967E+00  3.37698360E-03  7.33006085E+00
  8    8    8      O    8   --   9.89532571E+01  9.21377929E+00  2.02487994E-02  7.10415068E+00
  9    9    9      O    8   --   1.20676628E+02  9.25285059E+00 -9.09549388E-01  7.24749022E+00
  10   10   10     O    8   --   1.07381314E+02  9.11203329E+00  2.07976341E+00  7.16618068E+00
  11   11   11     O    8   --   9.33891687E+01  9.20020155E+00 -2.67903917E-01  7.23123528E+00
  12   12   12     O    8   --   1.18326528E+02  9.03230210E+00  1.72776975E-01  7.06781216E+00
  13   13   13     Ti   22  --   5.04310318E+01  2.18955125E+01  6.13751472E+00  9.71132462E+00
  14   14   14     Se   34  --   1.19387078E+02  3.16284200E+01 -7.69828451E-01  3.93562779E+00
  15   15   15     Se   34  --   9.51863208E+01  3.03581496E+01  1.57732953E-01  3.91975996E+00
  16   16   16     Se   34  --   1.15704982E+02  3.09542976E+01  3.36672339E-01  3.92829675E+00
  17    --   --    ??   --  --   1.28905284E-01  4.50300382E-05 -4.60962440E-03  4.40323083E-05
------------------------------------------------------------------------------------------------
  Sum                            1.43076463E+03  2.11446131E+02 -2.13148249E-12  9.39999995E+01
```

critic2 took 2.0 s, reading the grids included, with 16 threads (Intel(R) Xeon(R) Processor).

Then they were found with those settings in the hybrid HSE06.

```
       N       E                     dE             d eps       ncg     rms          rms(c)
DAV:   1    -0.130306591930E+03   -0.13031E+03   -0.15233E+00  1546   0.164E+01    0.112E+00
DAV:   2    -0.130299547228E+03    0.70447E-02   -0.15929E-01  1754   0.423E+00    0.730E-01
DAV:   3    -0.130292549983E+03    0.69972E-02   -0.34292E-02  1796   0.242E+00    0.533E-01
DAV:   4    -0.130291348293E+03    0.12017E-02   -0.59104E-03  1610   0.910E-01    0.403E-01
DAV:   5    -0.130289762824E+03    0.15855E-02   -0.28936E-03  1290   0.571E-01    0.260E-01
DAV:   6    -0.130289407271E+03    0.35555E-03   -0.12459E-03   856   0.367E-01    0.183E-01
DAV:   7    -0.130289201035E+03    0.20624E-03   -0.40771E-04   600   0.348E-01    0.137E-01
DAV:   8    -0.130289111227E+03    0.89808E-04   -0.48914E-04   680   0.279E-01    0.999E-02
DAV:   9    -0.130289081794E+03    0.29433E-04   -0.29287E-04   554   0.329E-01    0.752E-02
DAV:  10    -0.130289079667E+03    0.21276E-05   -0.27578E-04   558   0.247E-01    0.541E-02
DAV:  11    -0.130289089454E+03   -0.97877E-05   -0.22201E-04   548   0.288E-01    0.406E-02
DAV:  12    -0.130289102555E+03   -0.13101E-04   -0.18501E-04   542   0.212E-01    0.291E-02
DAV:  13    -0.130289115552E+03   -0.12996E-04   -0.14491E-04   536   0.234E-01    0.222E-02
DAV:  14    -0.130289126640E+03   -0.11088E-04   -0.11467E-04   518   0.170E-01
   1 F= -.13028913E+03 E0= -.13028913E+03  d E =-.593141E-25
```

```
* Integrated atomic properties
# Integrable properties 1 to 4
# Id   cp   ncp   Name  Z   mult     Volume            Pop             Lap          electrons
  1    1    1      Be   4   --   9.78886959E+00  2.25359663E+00  2.53956791E-01  2.75096182E-01
  2    2    2      Be   4   --   1.01927158E+01  2.26262473E+00 -2.50089213E-01  2.71208763E-01
  3    3    3      O    8   --   1.06278331E+02  9.16486062E+00 -2.88228946E+00  7.15146833E+00
  4    4    4      O    8   --   9.17515776E+01  9.38204453E+00 -3.02488317E-01  7.26061786E+00
  5    5    5      O    8   --   8.67350739E+01  9.31031405E+00 -4.07370776E+00  7.25935814E+00
  6    6    6      O    8   --   1.12204884E+02  9.20183240E+00  5.91792812E-01  7.22366565E+00
  7    7    7      O    8   --   9.56482218E+01  9.31397349E+00 -1.02265923E-02  7.33545981E+00
  8    8    8      O    8   --   9.92692898E+01  9.23977556E+00  2.78931658E-02  7.12970703E+00
  9    9    9      O    8   --   1.21028017E+02  9.26557524E+00 -9.07929356E-01  7.26021951E+00
  10   10   10     O    8   --   1.07704924E+02  9.13347964E+00  2.02982011E+00  7.18744996E+00
  11   11   11     O    8   --   9.36336439E+01  9.21292282E+00 -2.91415021E-01  7.24371853E+00
  12   12   12     O    8   --   1.18863049E+02  9.05852547E+00  1.40034352E-01  7.09378099E+00
  13   13   13     Ti   22  --   4.98797509E+01  2.18234514E+01  5.88391188E+00  9.63933340E+00
  14   14   14     Se   34  --   1.18664839E+02  3.15909975E+01 -7.00205528E-01  3.89905442E+00
  15   15   15     Se   34  --   9.43292525E+01  3.03202207E+01  1.39770730E-01  3.88278698E+00
  16   16   16     Se   34  --   1.14654090E+02  3.09121335E+01  3.53105520E-01  3.88703032E+00
  17    --   --    ??   --  --   1.38102026E-01  4.28169360E-05 -1.93410804E-03  4.36094533E-05
------------------------------------------------------------------------------------------------
  Sum                            1.43076463E+03  2.11446371E+02 -1.99863823E-12  9.39999995E+01
```

The error bar is the root of the sum of the squares of the two changes in each element's mean. It covers the settings and the choice between these two functionals, and not the choice of how to divide space.

| Element | First run (e) | Lighter settings (e) | HSE06 (e) | ± |
| --- | --- | --- | --- | --- |
| Ti | +2.296 | +2.289 | +2.361 | 0.072 |
| Be | +1.740 | +1.736 | +1.727 | 0.010 |
| Se | +2.076 | +2.072 | +2.110 | 0.038 |
| O | -1.200 | -1.198 | -1.215 | 0.017 |

Hirshfeld's rule divides space otherwise. It shares the density at each point among the atoms in proportion to their free, neutral densities, and usually gives smaller charges. Here it was applied to the smooth valence density of the first run.

```
* Integrated atomic properties
# Integrable properties 1 to 4
# Id   cp   ncp   Name  Z   mult     Volume            Pop             Lap          electrons
  1    1    1      Be   4   --   7.81764519E+01  3.82622924E+00  4.10078591E+00  1.86555986E+00
  2    2    2      Be   4   --   7.92223549E+01  3.81000561E+00  4.08797214E+00  1.84653218E+00
  3    3    3      O    8   --   6.67233860E+01  8.25781067E+00 -2.14881010E+00  6.25969726E+00
  4    4    4      O    8   --   5.66492404E+01  8.23224916E+00 -2.57579660E+00  6.22412921E+00
  5    5    5      O    8   --   5.40861886E+01  8.24694963E+00 -2.58171211E+00  6.22593789E+00
  6    6    6      O    8   --   7.12020808E+01  8.27064284E+00 -2.23987123E+00  6.24076377E+00
  7    7    7      O    8   --   5.62197771E+01  8.20254469E+00 -2.76741327E+00  6.19930030E+00
  8    8    8      O    8   --   6.51913260E+01  8.33844991E+00 -2.08040705E+00  6.27785932E+00
  9    9    9      O    8   --   7.13594882E+01  8.31470231E+00 -2.32361566E+00  6.24857299E+00
  10   10   10     O    8   --   6.46726396E+01  8.36286483E+00 -2.12672177E+00  6.33047359E+00
  11   11   11     O    8   --   5.86914737E+01  8.25383219E+00 -2.43188181E+00  6.23141881E+00
  12   12   12     O    8   --   7.59338664E+01  8.25823001E+00 -2.01238882E+00  6.25672084E+00
  13   13   13     Ti   22  --   1.50091625E+02  2.10584824E+01  5.24964843E+00  1.14718928E+01
  14   14   14     Se   34  --   1.68086884E+02  3.23135412E+01  3.21521987E+00  5.44206520E+00
  15   15   15     Se   34  --   1.50699978E+02  3.28149589E+01  3.40796763E+00  5.47094500E+00
  16   16   16     Se   34  --   1.63757871E+02  3.23501630E+01  3.22702443E+00  5.40813200E+00
------------------------------------------------------------------------------------------------
  Sum                            1.43076463E+03  2.08911657E+02  1.77022841E-11  9.40000010E+01
```

critic2 took 4.8 s, reading the grids included, with 16 threads (AMD EPYC).

| Element | Valence | Mean N | Hirshfeld charge (e) | Bader charge (e) |
| --- | --- | --- | --- | --- |
| Ti | 12 | 11.472 | +0.528 | +2.296 |
| Be | 2 | 1.856 | +0.144 | +1.740 |
| Se | 6 | 5.440 | +0.560 | +2.076 |
| O | 6 | 6.249 | -0.249 | -1.200 |

The nominal charges are oxidation states that were assumed with the composition, and not calculated, so they need not be this structure's. Against them the mean Bader charges are Ti +2.30 for +4 (57%), Be +1.74 for +2 (87%), Se +2.08 for +4 (52%) and O -1.20 for -2 (60%).

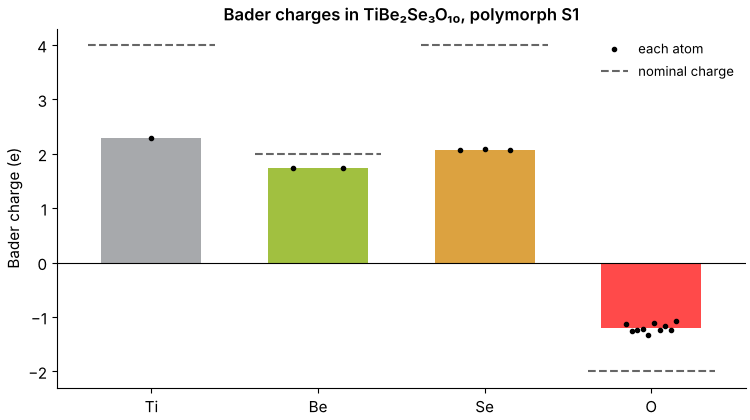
The Bader charge of each atom (dots) and each element's mean (bars), with the assumed nominal charges (dashed).

Neighbours are pairs with no third atom in the sphere that they span, and within 1.2 times either atom's nearest distance, with each distance scaled by the two covalent radii. A contact with under a fifth of the density of the densest one between the same elements is left out, as is one whose line dips twice. Along each pair's straight line the density of all electrons was interpolated, and its least value found. That lies close to the bond critical point of an unbent bond. It is low where closed shells touch, and higher where electrons are shared. Its place divides the distance into two radii.

| Pair | Distance (Å) | In the cell | Least density (e/Å³) | First radius (Å) | Second radius (Å) |
| --- | --- | --- | --- | --- | --- |
| Se3–O1 | 1.667 | 1 | 1.541 | 0.80 | 0.87 |
| Se1–O4 | 1.670 | 1 | 1.535 | 0.80 | 0.87 |
| Se2–O7 | 1.691 | 1 | 1.458 | 0.81 | 0.88 |
| Se1–O9 | 1.705 | 1 | 1.428 | 0.82 | 0.89 |
| Se2–O6 | 1.720 | 1 | 1.366 | 0.83 | 0.89 |
| Se2–O10 | 1.720 | 1 | 1.385 | 0.83 | 0.89 |
| Se3–O2 | 1.744 | 1 | 1.306 | 0.84 | 0.91 |
| Se1–O3 | 1.769 | 1 | 1.240 | 0.85 | 0.92 |
| Se3–O5 | 1.776 | 1 | 1.237 | 0.85 | 0.92 |
| Ti–O8 | 1.707 | 1 | 1.372 | 0.87 | 0.84 |
| Ti–O6 | 1.894 | 1 | 0.803 | 0.95 | 0.95 |
| Ti–O10 | 1.937 | 1 | 0.747 | 0.97 | 0.97 |
| Ti–O3 | 2.068 | 1 | 0.524 | 1.03 | 1.03 |
| Ti–O2 | 2.202 | 1 | 0.361 | 1.08 | 1.12 |
| Ti–O1 | 2.204 | 1 | 0.359 | 1.08 | 1.12 |
| Be2–O7 | 1.584 | 1 | 0.595 | 0.55 | 1.03 |
| Be1–O8 | 1.592 | 1 | 0.585 | 0.56 | 1.03 |
| Be1–O9 | 1.604 | 1 | 0.566 | 0.56 | 1.04 |
| Be1–O4 | 1.623 | 1 | 0.534 | 0.57 | 1.05 |
| Be2–O3 | 1.652 | 1 | 0.496 | 0.56 | 1.09 |
| Be2–O5 | 1.661 | 1 | 0.486 | 0.56 | 1.10 |
| Be2–O2 | 1.675 | 1 | 0.450 | 0.57 | 1.11 |
| Be1–O5 | 1.683 | 1 | 0.448 | 0.57 | 1.11 |

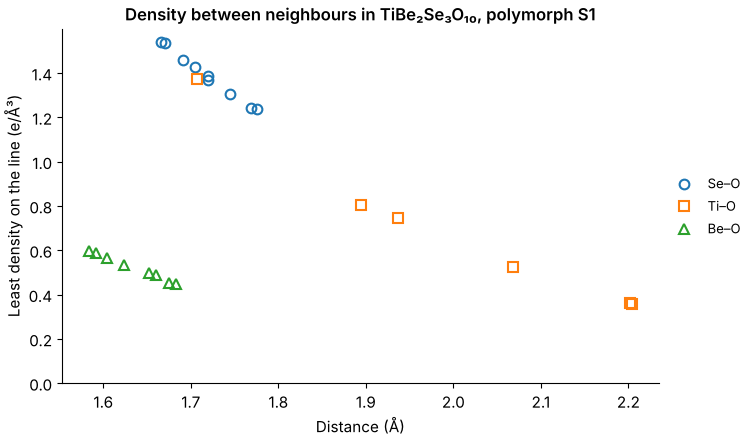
The least electron density on the straight line between each pair of neighbours, against their distance.

This is the density in e/Å³ along the densest contact of each pair of elements, against the share of the way from the first atom to the second.

| Share | Se–O, 1.67 Å | Ti–O, 1.71 Å | Be–O, 1.58 Å |
| --- | --- | --- | --- |
| 0.15 | 79.6 | 20.6 | 7.75 |
| 0.20 | 35.5 | 10.4 | 2.79 |
| 0.25 | 13.8 | 7.99 | 1.18 |
| 0.30 | 5.58 | 5.51 | 0.69 |
| 0.35 | 2.76 | 3.52 | 0.595 |
| 0.40 | 1.84 | 2.27 | 0.66 |
| 0.45 | 1.57 | 1.61 | 0.813 |
| 0.50 | 1.56 | 1.38 | 1.05 |
| 0.55 | 1.71 | 1.45 | 1.4 |
| 0.60 | 2 | 1.78 | 1.9 |
| 0.65 | 2.46 | 2.35 | 2.59 |
| 0.70 | 3.13 | 3.22 | 3.55 |
| 0.75 | 4.05 | 4.43 | 4.79 |
| 0.80 | 5.16 | 5.93 | 6.23 |
| 0.85 | 7.04 | 8.02 | 8.72 |

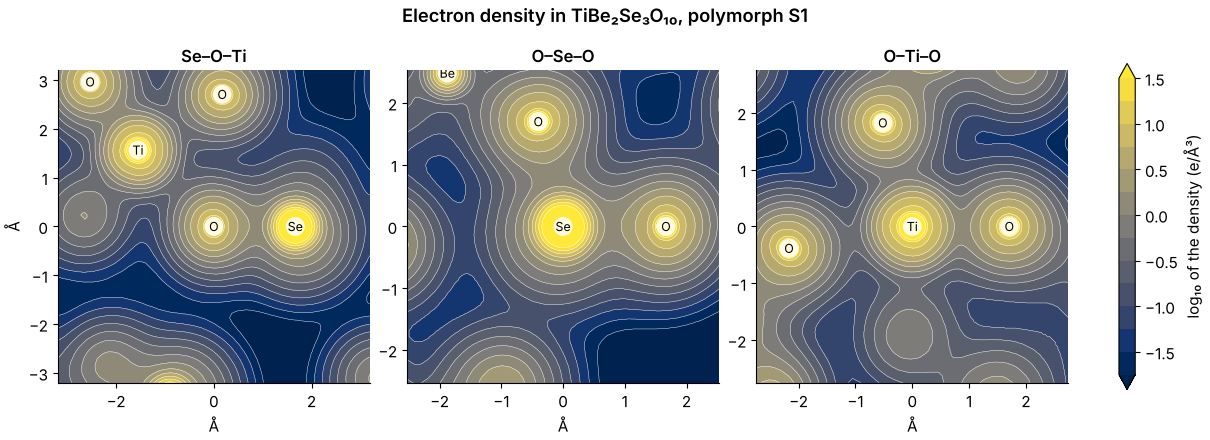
The density of all electrons in planes through Se–O–Ti, O–Se–O and O–Ti–O, with contours a quarter of a decade apart. Atoms within 0.35 Å of a plane are labelled.

The electron localisation function, ELF, is near 1 where electrons pair, 0.5 in a uniform gas, and near 0 between closed shells. It was found from the smooth valence orbitals on a grid of 28×42×48 points, so it is only qualitative near a nucleus, and means nothing inside the cores. These are its values along the same lines.

| Share | Se–O | Ti–O | Be–O |
| --- | --- | --- | --- |
| 0.25 | 0.61 | 0.79 | 0.29 |
| 0.30 | 0.66 | 0.77 | 0.52 |
| 0.35 | 0.71 | 0.65 | 0.70 |
| 0.40 | 0.74 | 0.46 | 0.80 |
| 0.45 | 0.75 | 0.30 | 0.84 |
| 0.50 | 0.76 | 0.28 | 0.86 |
| 0.55 | 0.78 | 0.42 | 0.88 |
| 0.60 | 0.78 | 0.63 | 0.88 |
| 0.65 | 0.77 | 0.78 | 0.87 |
| 0.70 | 0.73 | 0.81 | 0.84 |
| 0.75 | 0.65 | 0.78 | 0.78 |

| Pair | Mean ELF where the density is least |
| --- | --- |
| Se–O | 0.75 |
| Ti–O | 0.19 |
| Be–O | 0.64 |

Only the outer shell of Be counts in this ELF, which raises it beside that element even where a bond is ionic. A high value there doesn't show covalent bonding.

Its maxima above 0.6 that lie over 0.45 Å from every nucleus mark bonding pairs, lone pairs, or the closed outer shell of an anion or a cation. One this close to a heavy atom can lie inside its core. In a void with almost no density the function is unreliable. Those over 0.5 Å beyond the nearest atom's covalent radius aren't listed. This is the highest beside each site.

| Nearest site | ELF | Fractional position | Distance (Å) | Next nearest | Its distance (Å) |
| --- | --- | --- | --- | --- | --- |
| Se1 | 0.99 | 0.393 0.595 0.333 | 0.94 | O4 | 2.24 |
| Se3 | 0.99 | 0.286 0.762 0.896 | 0.94 | O1 | 2.29 |
| Se2 | 0.99 | 0.286 0.024 0.271 | 0.83 | O10 | 2.20 |
| O5 | 0.89 | 0.679 0.024 0.625 | 0.67 | Be2 | 1.00 |
| O9 | 0.89 | 0.036 0.714 0.583 | 0.67 | Be1 | 0.94 |
| O4 | 0.89 | 0.821 0.690 0.354 | 0.62 | Se1 | 1.95 |
| O3 | 0.89 | 0.607 0.262 0.604 | 0.67 | Be2 | 1.00 |
| O10 | 0.89 | 0.179 0.429 0.042 | 0.59 | Se2 | 2.01 |
| O2 | 0.89 | 0.071 0.190 0.708 | 0.62 | Be2 | 1.93 |
| O7 | 0.89 | 0.821 0.333 0.312 | 0.61 | Se2 | 1.94 |
| O8 | 0.88 | 0.786 0.595 0.729 | 0.67 | Be1 | 0.92 |
| O6 | 0.88 | 0.893 0.000 0.146 | 0.63 | Se2 | 1.96 |
| O1 | 0.88 | 0.464 0.929 0.042 | 0.58 | Se3 | 1.90 |
| Ti | 0.86 | 0.750 0.262 0.854 | 0.51 | O8 | 1.68 |

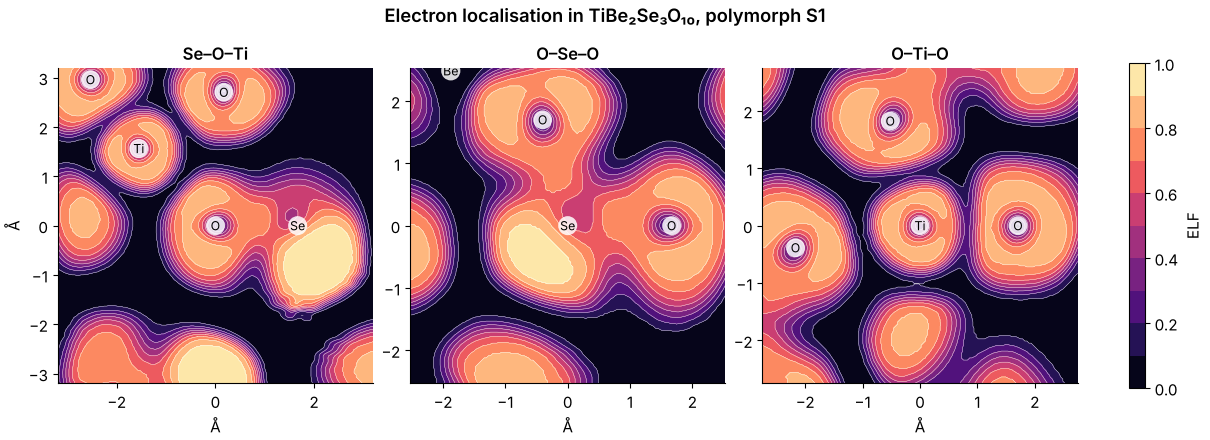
The electron localisation function of the valence electrons in planes through Se–O–Ti, O–Se–O and O–Ti–O. Atoms within 0.35 Å of a plane are labelled, and values inside their cores mean nothing. Any specks or ragged edges where the density is low are numerical noise.

VASP averages an electron's electrostatic energy in the smooth density over a small sphere round each nucleus. Between atoms of one element, a lower energy tends to bind the core electrons more tightly. It isn't a core level, which also feels exchange and correlation, and the true shape of the atom's own shells inside its sphere. So calculated core levels can split by more or less. These are VASP's values in eV, with the atoms in order of atomic number.

```
 average (electrostatic) potential at core
       1 -35.7246       2 -36.3055       3-121.3208       4-121.6695       5-121.7552
       6-121.2359       7-121.8107       8-121.4311       9-121.3233      10-120.7287
      11-121.3141      12-121.4414      13-107.1207      14 -62.5181      15 -62.4020
      16 -62.6525
```

| Site | Energy at the core (eV) | Below the element's mean (eV) | Madelung potential of the Bader charges (V) | Of the nominal charges (V) |
| --- | --- | --- | --- | --- |
| Ti | -107.121 | 0.00 | -25.64 | -44.90 |
| Be1 | -35.725 | -0.29 | -23.66 | -33.11 |
| Be2 | -36.306 | +0.29 | -23.76 | -32.50 |
| Se1 | -62.518 | -0.01 | -22.23 | -41.28 |
| Se2 | -62.402 | -0.12 | -22.68 | -41.82 |
| Se3 | -62.653 | +0.13 | -22.72 | -42.05 |
| O1 | -121.321 | -0.08 | +14.27 | +26.85 |
| O2 | -121.669 | +0.27 | +16.34 | +25.34 |
| O3 | -121.755 | +0.35 | +16.58 | +25.65 |
| O4 | -121.236 | -0.17 | +16.40 | +26.24 |
| O5 | -121.811 | +0.41 | +18.75 | +25.49 |
| O6 | -121.431 | +0.03 | +14.36 | +27.19 |
| O7 | -121.323 | -0.08 | +16.47 | +25.56 |
| O8 | -120.729 | -0.67 | +15.84 | +24.15 |
| O9 | -121.314 | -0.09 | +16.93 | +25.85 |
| O10 | -121.441 | +0.04 | +13.28 | +25.49 |

The Madelung potentials are Ewald sums over point charges at the other nuclei. A higher one binds electrons more tightly, but it leaves out the atom's own charge and the shapes of its neighbours, so it need not follow small shifts. Their energy, E = ½ Σ qV, is -14.81 eV per atom with the Bader charges and -41.47 with the nominal ones.
